# Carrier masses: Al5N3P2O12, polymorph S1

The bands are VASP's, in r²SCAN, with a Hubbard U where the polymorph has one.

The nominal charges in Al5N3P2O12 are Al +3, N +5, P -3 and O -2.

## Carrier masses of Al5N3P2O12 (S1)

The values are those of state S1, which stands for the polymorph.

### The bands

The cell, in Å, is the one relaxed in r²SCAN+rVV10, with 44 atoms. Tensors below are in its Cartesian frame, directions in square brackets are the nearest short multiples of its vectors, within 8°, and k-points are fractions of its reciprocal vectors.

```
    7.4170    -0.0040     0.0069
    2.7817     8.4855     0.0045
    2.8499     0.6658     8.7644
```

The density was found in r²SCAN without spin–orbit coupling, in VASP, with plane waves to 500 eV on a 4×3×3 mesh. rVV10, which serves the forces, is left out.

VASP printed these iterations, with the energy, its change and the residuals:

```
       N       E                     dE             d eps       ncg     rms          rms(c)
DAV:   1    -0.412770096826E+03   -0.41277E+03   -0.89003E+00  7912   0.157E+01    0.551E+00
DAV:   2    -0.412723906949E+03    0.46190E-01   -0.36842E-01  8696   0.286E+00    0.441E+00
DAV:   3    -0.412724863221E+03   -0.95627E-03   -0.16584E-01  8944   0.140E+00    0.733E-01
DAV:   4    -0.412718120793E+03    0.67424E-02   -0.50560E-02  8816   0.110E+00    0.617E-01
DAV:   5    -0.412717754796E+03    0.36600E-03   -0.33540E-03  8072   0.248E-01    0.116E-01
DAV:   6    -0.412717718768E+03    0.36028E-04   -0.52896E-04  8856   0.140E-01    0.921E-02
DAV:   7    -0.412717709160E+03    0.96080E-05   -0.82751E-05  4688   0.420E-02    0.218E-02
DAV:   8    -0.412717713705E+03   -0.45451E-05   -0.18567E-05  4176   0.398E-02
   1 F= -.41271771E+03 E0= -.41271771E+03  d E =-.245494E-14
```

Transport needs the bands' slopes within a few kT of each edge, which a uniform mesh smooths over where a valley is narrow. So the levels were found on a 6×6×6 mesh. No band bends sharply enough near an edge to need a finer spacing there. The mesh has 112 distinct k-points. 3 valence and 5 conduction bands come within 1.2 eV of the edges, and BoltzTraP2 fitted each by a Fourier series that reaches 97 Å in real space. The density, the levels and the fit took 2078 s on 16 CPUs (AMD EPYC).

These are the levels in eV that VASP returned at those k-points, beginning with the nearest to either edge. V1 is the highest valence level and C1 the lowest conduction level.

| k | V3 | V2 | V1 | C1 | C2 | C3 |
| --- | --- | --- | --- | --- | --- | --- |
| (0.5, 0.5, 0.5) | 1.6376 | 1.7278 | 2.8611 | 6.4286 | 6.7616 | 7.2170 |
| (0, 0.5, 0) | 1.6742 | 1.7514 | 2.8205 | 6.4139 | 6.7758 | 7.1870 |
| (0, 0.333, 0) | 1.6723 | 1.7503 | 2.8140 | 6.4147 | 6.7762 | 7.1823 |
| (0.5, 0.333, 0.5) | 1.6380 | 1.7303 | 2.8589 | 6.4302 | 6.7606 | 7.2094 |
| (0, 0.167, 0) | 1.6689 | 1.7481 | 2.8004 | 6.4162 | 6.7769 | 7.1736 |
| (0, 0, 0) | 1.6673 | 1.7469 | 2.7932 | 6.4169 | 6.7772 | 7.1695 |
| (0.167, 0.333, 0.167) | 1.6615 | 1.7394 | 2.8228 | 6.4177 | 6.7739 | 7.1934 |
| (0.167, 0.5, 0.167) | 1.6651 | 1.7447 | 2.8309 | 6.4177 | 6.7727 | 7.1942 |
| (0.5, 0.5, 0.333) | 1.6458 | 1.7290 | 2.8564 | 6.4312 | 6.7618 | 7.2161 |
| (0.5, 0.333, −0.333) | 1.6499 | 1.7311 | 2.8558 | 6.4327 | 6.7604 | 7.2085 |
| (0, 0.5, 0.167) | 1.6635 | 1.7562 | 2.8246 | 6.4196 | 6.7770 | 7.1896 |
| (0.167, 0.167, 0.167) | 1.6583 | 1.7390 | 2.8119 | 6.4196 | 6.7744 | 7.1837 |
| (0.167, −0.333, 0.167) | 1.6651 | 1.7495 | 2.8285 | 6.4197 | 6.7722 | 7.1849 |
| (0.167, 0.333, 0) | 1.6708 | 1.7431 | 2.8172 | 6.4199 | 6.7731 | 7.1922 |
| (0.333, 0.5, 0.5) | 1.6372 | 1.7370 | 2.8550 | 6.4305 | 6.7665 | 7.2106 |
| (0, 0.333, −0.167) | 1.6626 | 1.7576 | 2.8184 | 6.4200 | 6.7774 | 7.1841 |
| (0.167, 0.5, 0) | 1.6731 | 1.7457 | 2.8260 | 6.4201 | 6.7723 | 7.1942 |
| (0.5, 0.167, 0.5) | 1.6390 | 1.7346 | 2.8546 | 6.4334 | 6.7584 | 7.1945 |
| (0, 0.333, 0.167) | 1.6626 | 1.7505 | 2.8195 | 6.4206 | 6.7774 | 7.1861 |
| (0, 0.167, −0.167) | 1.6608 | 1.7531 | 2.8066 | 6.4212 | 6.7781 | 7.1755 |
| (0.167, 0, 0.167) | 1.6584 | 1.7436 | 2.8094 | 6.4215 | 6.7739 | 7.1745 |
| (0.167, −0.167, 0.167) | 1.6617 | 1.7488 | 2.8180 | 6.4216 | 6.7728 | 7.1750 |
| (0.333, −0.333, 0.5) | 1.6379 | 1.7414 | 2.8533 | 6.4330 | 6.7645 | 7.1998 |
| (0, 0.167, 0.167) | 1.6600 | 1.7468 | 2.8075 | 6.4218 | 6.7781 | 7.1775 |
| (0.167, 0.167, 0) | 1.6698 | 1.7418 | 2.8061 | 6.4220 | 6.7736 | 7.1828 |
| (0.5, 0.333, 0.333) | 1.6437 | 1.7316 | 2.8529 | 6.4331 | 6.7616 | 7.2093 |
| (0, 0, 0.167) | 1.6592 | 1.7482 | 2.8009 | 6.4221 | 6.7783 | 7.1724 |
| (0.167, −0.333, 0) | 1.6741 | 1.7467 | 2.8243 | 6.4224 | 6.7722 | 7.1862 |
| (0.5, 0, 0.5) | 1.6395 | 1.7365 | 2.8524 | 6.4351 | 6.7572 | 7.1872 |
| (0.333, 0.333, 0.5) | 1.6375 | 1.7336 | 2.8519 | 6.4306 | 6.7669 | 7.2082 |
| (0.5, 0.167, −0.333) | 1.6518 | 1.7354 | 2.8517 | 6.4361 | 6.7588 | 7.1943 |
| (0.333, 0.5, 0.333) | 1.6474 | 1.7328 | 2.8511 | 6.4250 | 6.7657 | 7.2092 |
| (0.167, 0, 0) | 1.6702 | 1.7434 | 2.8041 | 6.4243 | 6.7734 | 7.1751 |
| (0.333, −0.333, 0.333) | 1.6496 | 1.7384 | 2.8504 | 6.4274 | 6.7638 | 7.1981 |
| (0.167, −0.167, 0) | 1.6722 | 1.7459 | 2.8136 | 6.4246 | 6.7728 | 7.1765 |
| (0.167, 0.333, 0.333) | 1.6455 | 1.7425 | 2.8338 | 6.4247 | 6.7758 | 7.1973 |
| (0.167, 0.5, 0.333) | 1.6475 | 1.7499 | 2.8392 | 6.4249 | 6.7745 | 7.1975 |
| (0.333, 0.5, −0.333) | 1.6429 | 1.7412 | 2.8499 | 6.4370 | 6.7669 | 7.2104 |
| (0.333, 0.333, 0.333) | 1.6442 | 1.7301 | 2.8458 | 6.4255 | 6.7667 | 7.2071 |
| (0.5, 0.167, 0.333) | 1.6461 | 1.7356 | 2.8488 | 6.4365 | 6.7599 | 7.1951 |
| (0.167, 0.167, 0.333) | 1.6428 | 1.7400 | 2.8254 | 6.4262 | 6.7760 | 7.1874 |
| (0.333, 0.5, 0.167) | 1.6648 | 1.7320 | 2.8420 | 6.4262 | 6.7652 | 7.2076 |
| (0.333, −0.167, 0.5) | 1.6392 | 1.7419 | 2.8484 | 6.4357 | 6.7631 | 7.1868 |
| (0.333, −0.333, −0.333) | 1.6434 | 1.7440 | 2.8483 | 6.4400 | 6.7658 | 7.2011 |
| (0.167, −0.333, 0.333) | 1.6479 | 1.7540 | 2.8366 | 6.4267 | 6.7735 | 7.1876 |
| (0.333, 0.333, 0.167) | 1.6613 | 1.7304 | 2.8350 | 6.4267 | 6.7664 | 7.2052 |
| (0.5, 0, 0.333) | 1.6499 | 1.7372 | 2.8482 | 6.4380 | 6.7585 | 7.1877 |
| (0.333, 0.333, −0.333) | 1.6472 | 1.7382 | 2.8474 | 6.4370 | 6.7668 | 7.2074 |
| (0.333, 0.167, 0.5) | 1.6382 | 1.7350 | 2.8470 | 6.4333 | 6.7653 | 7.1950 |
| (0.167, 0, 0.333) | 1.6429 | 1.7440 | 2.8227 | 6.4280 | 6.7749 | 7.1776 |
| (0.5, 0.5, 0.167) | 1.6628 | 1.7310 | 2.8469 | 6.4364 | 6.7621 | 7.2144 |
| (0.167, −0.167, 0.333) | 1.6460 | 1.7505 | 2.8285 | 6.4282 | 6.7738 | 7.1777 |
| (0.333, 0.167, 0.333) | 1.6429 | 1.7328 | 2.8396 | 6.4282 | 6.7657 | 7.1940 |
| (0.5, 0.333, −0.167) | 1.6683 | 1.7324 | 2.8465 | 6.4381 | 6.7613 | 7.2076 |
| (0.333, −0.333, 0.167) | 1.6681 | 1.7370 | 2.8425 | 6.4287 | 6.7641 | 7.1976 |
| (0.167, 0.333, −0.167) | 1.6617 | 1.7512 | 2.8226 | 6.4292 | 6.7744 | 7.1949 |
| (0.333, 0.167, 0.167) | 1.6613 | 1.7336 | 2.8283 | 6.4297 | 6.7662 | 7.1932 |
| (0.333, 0, 0.5) | 1.6390 | 1.7387 | 2.8452 | 6.4358 | 6.7634 | 7.1845 |
| (0.167, 0.5, −0.167) | 1.6607 | 1.7536 | 2.8296 | 6.4298 | 6.7738 | 7.1975 |
| (0.333, −0.167, 0.333) | 1.6485 | 1.7407 | 2.8444 | 6.4302 | 6.7628 | 7.1852 |
| (0.333, 0, 0.333) | 1.6451 | 1.7378 | 2.8389 | 6.4306 | 6.7638 | 7.1832 |
| (0.333, −0.167, −0.333) | 1.6481 | 1.7432 | 2.8443 | 6.4428 | 6.7645 | 7.1888 |
| (0.167, 0.167, −0.167) | 1.6641 | 1.7470 | 2.8139 | 6.4310 | 6.7745 | 7.1857 |
| (0, 0.333, −0.333) | 1.6468 | 1.7621 | 2.8280 | 6.4312 | 6.7797 | 7.1894 |
| (0, 0.5, 0.333) | 1.6463 | 1.7629 | 2.8326 | 6.4312 | 6.7793 | 7.1947 |
| (0.5, 0.333, 0.167) | 1.6622 | 1.7332 | 2.8437 | 6.4385 | 6.7625 | 7.2084 |
| (0.333, 0.167, −0.333) | 1.6511 | 1.7385 | 2.8434 | 6.4398 | 6.7655 | 7.1951 |
| (0, 0.333, 0.333) | 1.6462 | 1.7560 | 2.8291 | 6.4318 | 6.7797 | 7.1914 |
| (0.333, −0.167, 0.167) | 1.6674 | 1.7401 | 2.8361 | 6.4318 | 6.7640 | 7.1855 |
| (0.5, 0.167, −0.167) | 1.6724 | 1.7360 | 2.8430 | 6.4418 | 6.7607 | 7.1948 |
| (0, 0.167, −0.333) | 1.6466 | 1.7550 | 2.8198 | 6.4320 | 6.7804 | 7.1810 |
| (0.167, 0.5, 0.5) | 1.6381 | 1.7557 | 2.8427 | 6.4347 | 6.7759 | 7.2006 |
| (0.167, −0.333, −0.167) | 1.6624 | 1.7511 | 2.8284 | 6.4324 | 6.7735 | 7.1904 |
| (0.333, 0, 0.167) | 1.6641 | 1.7383 | 2.8289 | 6.4324 | 6.7651 | 7.1834 |
| (0, 0.167, 0.333) | 1.6453 | 1.7493 | 2.8206 | 6.4326 | 6.7804 | 7.1830 |
| (0, 0, 0.333) | 1.6450 | 1.7492 | 2.8159 | 6.4327 | 6.7806 | 7.1779 |
| (0.333, 0.5, 0) | 1.6719 | 1.7357 | 2.8367 | 6.4327 | 6.7656 | 7.2074 |
| (0.5, 0.5, 0) | 1.6717 | 1.7316 | 2.8420 | 6.4390 | 6.7623 | 7.2136 |
| (0.333, 0.333, 0) | 1.6720 | 1.7343 | 2.8304 | 6.4331 | 6.7661 | 7.2044 |
| (0.333, 0, −0.333) | 1.6515 | 1.7407 | 2.8417 | 6.4427 | 6.7644 | 7.1859 |
| (0.167, 0, −0.167) | 1.6648 | 1.7455 | 2.8123 | 6.4335 | 6.7742 | 7.1788 |
| (0.167, 0.333, 0.5) | 1.6387 | 1.7489 | 2.8390 | 6.4341 | 6.7770 | 7.1998 |
| (0.333, 0.5, −0.167) | 1.6601 | 1.7409 | 2.8408 | 6.4382 | 6.7665 | 7.2089 |
| (0.167, −0.167, −0.167) | 1.6642 | 1.7471 | 2.8198 | 6.4342 | 6.7737 | 7.1809 |
| (0.167, −0.333, 0.5) | 1.6387 | 1.7564 | 2.8405 | 6.4367 | 6.7747 | 7.1915 |
| (0.333, −0.333, −0.167) | 1.6623 | 1.7426 | 2.8405 | 6.4413 | 6.7661 | 7.2007 |
| (0.5, 0.333, 0) | 1.6751 | 1.7329 | 2.8403 | 6.4410 | 6.7623 | 7.2076 |
| (0.5, 0.167, 0.167) | 1.6671 | 1.7362 | 2.8401 | 6.4422 | 6.7618 | 7.1956 |
| (0.5, 0, 0.167) | 1.6719 | 1.7375 | 2.8398 | 6.4439 | 6.7610 | 7.1889 |
| (0.167, 0.167, 0.5) | 1.6387 | 1.7441 | 2.8329 | 6.4354 | 6.7768 | 7.1900 |
| (0.333, −0.333, 0) | 1.6756 | 1.7382 | 2.8375 | 6.4356 | 6.7652 | 7.1989 |
| (0.167, 0.333, −0.333) | 1.6460 | 1.7536 | 2.8335 | 6.4363 | 6.7764 | 7.1987 |
| (0.333, 0.167, 0) | 1.6754 | 1.7357 | 2.8245 | 6.4363 | 6.7663 | 7.1934 |
| (0.167, 0.5, −0.333) | 1.6435 | 1.7581 | 2.8380 | 6.4372 | 6.7756 | 7.2007 |
| (0, 0.5, 0.5) | 1.6392 | 1.7654 | 2.8365 | 6.4371 | 6.7805 | 7.1972 |
| (0, 0.333, 0.5) | 1.6398 | 1.7608 | 2.8334 | 6.4373 | 6.7809 | 7.1929 |
| (0.167, 0, 0.5) | 1.6386 | 1.7452 | 2.8307 | 6.4373 | 6.7756 | 7.1811 |
| (0, 0.167, 0.5) | 1.6396 | 1.7527 | 2.8267 | 6.4378 | 6.7815 | 7.1846 |
| (0.167, 0.167, −0.333) | 1.6487 | 1.7482 | 2.8273 | 6.4378 | 6.7761 | 7.1892 |
| (0.5, 0.167, 0) | 1.6809 | 1.7355 | 2.8371 | 6.4449 | 6.7622 | 7.1955 |
| (0, 0, 0.5) | 1.6386 | 1.7492 | 2.8232 | 6.4380 | 6.7817 | 7.1805 |
| (0.167, −0.167, 0.5) | 1.6394 | 1.7507 | 2.8346 | 6.4380 | 6.7747 | 7.1818 |
| (0.333, 0.333, −0.167) | 1.6643 | 1.7386 | 2.8367 | 6.4382 | 6.7664 | 7.2055 |
| (0.167, −0.333, −0.333) | 1.6448 | 1.7559 | 2.8365 | 6.4395 | 6.7748 | 7.1930 |
| (0.333, −0.167, 0) | 1.6785 | 1.7393 | 2.8318 | 6.4389 | 6.7654 | 7.1876 |
| (0.333, −0.167, −0.167) | 1.6681 | 1.7418 | 2.8360 | 6.4444 | 6.7657 | 7.1893 |
| (0.333, 0, 0) | 1.6782 | 1.7384 | 2.8253 | 6.4393 | 6.7659 | 7.1850 |
| (0.5, 0, 0) | 1.6836 | 1.7366 | 2.8355 | 6.4469 | 6.7621 | 7.1895 |
| (0.167, 0, −0.333) | 1.6488 | 1.7467 | 2.8256 | 6.4400 | 6.7753 | 7.1817 |
| (0.167, −0.167, −0.333) | 1.6474 | 1.7499 | 2.8303 | 6.4409 | 6.7747 | 7.1835 |
| (0.333, 0.167, −0.167) | 1.6698 | 1.7387 | 2.8321 | 6.4414 | 6.7660 | 7.1943 |
| (0.333, 0, −0.167) | 1.6715 | 1.7402 | 2.8318 | 6.4445 | 6.7656 | 7.1862 |

BoltzTraP2 returned 2.8611 eV for the valence band's top and 6.4139 eV for the conduction band's bottom. Their difference is a gap of 3.553 eV, against 3.562 eV in the run that relaxed the cell, which had rVV10 and other settings. A semilocal gap is too narrow, and a hybrid functional widens it by mixing in exact exchange. In separate runs in our DFT code, the dielectric-dependent hybrid of r²SCAN made this state's gap 3.723 eV wider than r²SCAN did, so for transport the two sides were moved that much further apart. That matters only for carriers that heat excites across it, and leaves the masses as they are.

A series can swing between its points, so 40 further k-points beside the edges were calculated and kept out of the fit:

| k | V1 calculated | V1 fitted | C1 calculated | C1 fitted |
| --- | --- | --- | --- | --- |
| (0.005, −0.012, −0.007) | 2.7933 | 2.7933 | 6.4169 | 6.4169 |
| (−0.026, −0.009, 0.019) | 2.7936 | 2.7936 | 6.4173 | 6.4173 |
| (−0.016, 0.032, −0.047) | 2.7943 | 2.7943 | 6.4172 | 6.4172 |
| (−0.068, 0.059, 0.038) | 2.7975 | 2.7976 | 6.4194 | 6.4195 |
| (0.005, 0.155, −0.007) | 2.7994 | 2.7994 | 6.4162 | 6.4163 |
| (−0.026, 0.158, 0.019) | 2.8009 | 2.8009 | 6.4169 | 6.4170 |
| (−0.016, 0.199, −0.047) | 2.8038 | 2.8039 | 6.4163 | 6.4163 |
| (−0.068, 0.226, 0.038) | 2.8093 | 2.8093 | 6.4188 | 6.4188 |
| (0.005, 0.322, −0.007) | 2.8130 | 2.8130 | 6.4148 | 6.4148 |
| (−0.026, 0.325, 0.019) | 2.8145 | 2.8144 | 6.4155 | 6.4155 |
| (−0.016, 0.365, −0.047) | 2.8169 | 2.8168 | 6.4148 | 6.4148 |
| (−0.068, 0.392, 0.038) | 2.8203 | 2.8203 | 6.4170 | 6.4170 |
| (0.005, 0.488, −0.007) | 2.8205 | 2.8205 | 6.4140 | 6.4139 |
| (−0.026, 0.491, 0.019) | 2.8208 | 2.8207 | 6.4144 | 6.4143 |
| (−0.016, −0.468, −0.047) | 2.8207 | 2.8206 | 6.4143 | 6.4142 |
| (−0.068, −0.441, 0.038) | 2.8201 | 2.8201 | 6.4160 | 6.4159 |
| (0.171, 0.322, 0.159) | 2.8219 | 2.8218 | 6.4178 | 6.4178 |
| (0.14, 0.325, 0.185) | 2.8220 | 2.8220 | 6.4179 | 6.4179 |
| (0.15, 0.365, 0.12) | 2.8216 | 2.8216 | 6.4166 | 6.4166 |
| (0.099, 0.392, 0.205) | 2.8257 | 2.8257 | 6.4187 | 6.4187 |
| (0.338, 0.488, 0.493) | 2.8552 | 2.8553 | 6.4300 | 6.4300 |
| (0.307, 0.491, −0.481) | 2.8529 | 2.8530 | 6.4319 | 6.4319 |
| (0.317, −0.468, 0.453) | 2.8538 | 2.8539 | 6.4290 | 6.4290 |
| (0.265, −0.441, −0.462) | 2.8496 | 2.8496 | 6.4347 | 6.4347 |
| (−0.495, 0.322, 0.493) | 2.8586 | 2.8585 | 6.4305 | 6.4305 |
| (0.474, 0.325, −0.481) | 2.8586 | 2.8585 | 6.4303 | 6.4303 |
| (0.484, 0.365, 0.453) | 2.8587 | 2.8587 | 6.4296 | 6.4296 |
| (0.432, 0.392, −0.462) | 2.8587 | 2.8587 | 6.4301 | 6.4301 |
| (−0.495, 0.322, −0.341) | 2.8559 | 2.8559 | 6.4326 | 6.4326 |
| (0.474, 0.325, −0.315) | 2.8543 | 2.8543 | 6.4344 | 6.4344 |
| (0.484, 0.365, −0.38) | 2.8579 | 2.8579 | 6.4314 | 6.4314 |
| (0.432, 0.392, −0.295) | 2.8527 | 2.8527 | 6.4355 | 6.4355 |
| (−0.495, 0.488, 0.326) | 2.8558 | 2.8559 | 6.4316 | 6.4316 |
| (0.474, 0.491, 0.352) | 2.8571 | 2.8572 | 6.4296 | 6.4297 |
| (0.484, −0.468, 0.286) | 2.8541 | 2.8542 | 6.4318 | 6.4319 |
| (0.432, −0.441, 0.371) | 2.8577 | 2.8577 | 6.4283 | 6.4283 |
| (−0.495, 0.488, 0.493) | 2.8610 | 2.8611 | 6.4286 | 6.4286 |
| (0.474, 0.491, −0.481) | 2.8608 | 2.8608 | 6.4288 | 6.4288 |
| (0.484, −0.468, 0.453) | 2.8607 | 2.8607 | 6.4287 | 6.4287 |
| (0.432, −0.441, −0.462) | 2.8594 | 2.8593 | 6.4303 | 6.4303 |

Over all the bands, weighted by how near each level is to its edge, the root mean square miss is 0.1 meV. The series doesn't overshoot the calculated edges.

### Valleys and band edges

A valley is a minimum of a band's distance from the gap. Minima with a barrier of under 15 meV between them count as one valley, which is placed at a point of symmetry if it holds one, and its depth is that of its lowest point. These lie within 0.3 eV of their edge. Copies are those that symmetry makes, less any that are joined in that way, and more copies or bands hold more carriers at the same energy.

| Carriers | k | Depth (eV) | Copies | Bands |
| --- | --- | --- | --- | --- |
| holes | (0.5, 0.5, 0.5) | 0.000 | 1 | 1 |
| electrons | (0, 0.5, 0) | 0.000 | 1 | 1 |

The highest valence band is 0.07 eV wide among the calculated points, and the lowest conduction band 0.03 eV.

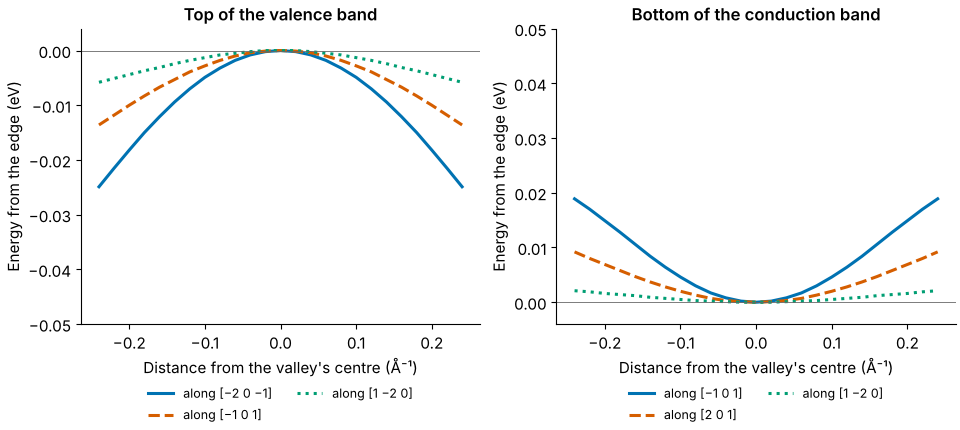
The interpolated bands of Al5N3P2O12 (S1) near each edge, in r²SCAN, along the three principal axes of that side's conductivity. Thick lines are the band at the edge, and thin ones any of the next three that come into view. The two panels have their own scales.

The band at the holes' edge, in eV from that edge, through k = (0.5, 0.5, 0.5):

| Distance (Å⁻¹) | Along [−2 0 −1] | Along [−1 0 1] | Along [1 −2 0] |
| --- | --- | --- | --- |
| −0.24 | −0.0249 | −0.0136 | −0.0058 |
| −0.22 | −0.0215 | −0.0118 | −0.0051 |
| −0.20 | −0.0182 | −0.0100 | −0.0044 |
| −0.18 | −0.0150 | −0.0083 | −0.0037 |
| −0.16 | −0.0121 | −0.0067 | −0.0031 |
| −0.14 | −0.0094 | −0.0053 | −0.0024 |
| −0.12 | −0.0070 | −0.0039 | −0.0018 |
| −0.10 | −0.0049 | −0.0028 | −0.0013 |
| −0.08 | −0.0032 | −0.0018 | −0.0008 |
| −0.06 | −0.0018 | −0.0010 | −0.0005 |
| −0.04 | −0.0008 | −0.0004 | −0.0002 |
| −0.02 | −0.0002 | −0.0001 | 0.0000 |
| 0.00 | 0.0000 | 0.0000 | 0.0000 |
| 0.02 | −0.0002 | −0.0001 | 0.0000 |
| 0.04 | −0.0008 | −0.0004 | −0.0002 |
| 0.06 | −0.0018 | −0.0010 | −0.0005 |
| 0.08 | −0.0032 | −0.0018 | −0.0008 |
| 0.10 | −0.0049 | −0.0028 | −0.0013 |
| 0.12 | −0.0070 | −0.0039 | −0.0018 |
| 0.14 | −0.0094 | −0.0053 | −0.0024 |
| 0.16 | −0.0121 | −0.0067 | −0.0031 |
| 0.18 | −0.0150 | −0.0083 | −0.0037 |
| 0.20 | −0.0182 | −0.0100 | −0.0044 |
| 0.22 | −0.0215 | −0.0118 | −0.0051 |
| 0.24 | −0.0249 | −0.0136 | −0.0058 |

Its rise is its mean move away from the gap at ±0.04 Å⁻¹, and a parabola has m/mₑ = 3.81 eV Å² × k² over that rise. These masses are the fitted series' at this one point, and the next section's average over all the warm carriers.

| Along | Rise (meV) | Mass (mₑ) |
| --- | --- | --- |
| [−2 0 −1] | 0.80 | 7.6 |
| [−1 0 1] | 0.40 | 15 |
| [1 −2 0] | 0.20 | flat |

The band at the electrons' edge, in eV from that edge, through k = (0, 0.5, 0):

| Distance (Å⁻¹) | Along [−1 0 1] | Along [2 0 1] | Along [1 −2 0] |
| --- | --- | --- | --- |
| −0.24 | 0.0189 | 0.0092 | 0.0021 |
| −0.22 | 0.0170 | 0.0080 | 0.0019 |
| −0.20 | 0.0149 | 0.0069 | 0.0016 |
| −0.18 | 0.0128 | 0.0058 | 0.0014 |
| −0.16 | 0.0106 | 0.0047 | 0.0012 |
| −0.14 | 0.0084 | 0.0037 | 0.0009 |
| −0.12 | 0.0064 | 0.0028 | 0.0007 |
| −0.10 | 0.0046 | 0.0020 | 0.0005 |
| −0.08 | 0.0030 | 0.0013 | 0.0003 |
| −0.06 | 0.0017 | 0.0007 | 0.0002 |
| −0.04 | 0.0008 | 0.0003 | 0.0001 |
| −0.02 | 0.0002 | 0.0001 | 0.0000 |
| 0.00 | 0.0000 | 0.0000 | 0.0000 |
| 0.02 | 0.0002 | 0.0001 | 0.0000 |
| 0.04 | 0.0008 | 0.0003 | 0.0001 |
| 0.06 | 0.0017 | 0.0007 | 0.0002 |
| 0.08 | 0.0030 | 0.0013 | 0.0003 |
| 0.10 | 0.0046 | 0.0020 | 0.0005 |
| 0.12 | 0.0064 | 0.0028 | 0.0007 |
| 0.14 | 0.0084 | 0.0037 | 0.0009 |
| 0.16 | 0.0106 | 0.0047 | 0.0012 |
| 0.18 | 0.0128 | 0.0058 | 0.0014 |
| 0.20 | 0.0149 | 0.0069 | 0.0016 |
| 0.22 | 0.0170 | 0.0080 | 0.0019 |
| 0.24 | 0.0189 | 0.0092 | 0.0021 |

Its rises and masses are found in the same way.

| Along | Rise (meV) | Mass (mₑ) |
| --- | --- | --- |
| [−1 0 1] | 0.80 | 7.6 |
| [2 0 1] | 0.30 | 20 |
| [1 −2 0] | 0.10 | flat |

### Effective masses

The mass that counts for conduction averages over every valley and band that the carriers occupy. With one time τ between collisions, σ = ne²τ/m, so the calculated σ/τ and n give the tensor 1/m without any knowledge of τ.

For holes at 300 K, BoltzTraP2 returned these densities and conductivities, with σ/τ in 10¹⁶ S/(m s):

| Fermi level into the band (eV) | Holes per cm³ | xx | xy | xz | yy | yz | zz |
| --- | --- | --- | --- | --- | --- | --- | --- |
| −0.300 | 1.29×10¹⁶ | 0.0011 | 0.0001 | 0.0002 | 0.0003 | 0.0001 | 0.0007 |
| −0.280 | 2.79×10¹⁶ | 0.0024 | 0.0002 | 0.0005 | 0.0006 | 0.0001 | 0.0015 |
| −0.260 | 6.05×10¹⁶ | 0.0051 | 0.0004 | 0.0010 | 0.0014 | 0.0003 | 0.0032 |
| −0.240 | 1.31×10¹⁷ | 0.0111 | 0.0009 | 0.0022 | 0.0030 | 0.0006 | 0.0068 |
| −0.220 | 2.84×10¹⁷ | 0.0240 | 0.0019 | 0.0048 | 0.0065 | 0.0014 | 0.0148 |
| −0.200 | 6.16×10¹⁷ | 0.0520 | 0.0042 | 0.0104 | 0.0142 | 0.0030 | 0.0321 |
| −0.180 | 1.33×10¹⁸ | 0.1126 | 0.0091 | 0.0225 | 0.0307 | 0.0066 | 0.0696 |
| −0.160 | 2.89×10¹⁸ | 0.2438 | 0.0197 | 0.0487 | 0.0666 | 0.0143 | 0.1507 |
| −0.140 | 6.26×10¹⁸ | 0.5275 | 0.0427 | 0.1053 | 0.1440 | 0.0309 | 0.3261 |
| −0.120 | 1.35×10¹⁹ | 1.1384 | 0.0921 | 0.2272 | 0.3111 | 0.0666 | 0.7037 |
| −0.100 | 2.92×10¹⁹ | 2.4447 | 0.1974 | 0.4877 | 0.6688 | 0.1428 | 1.5108 |
| −0.080 | 6.25×10¹⁹ | 5.1939 | 0.4180 | 1.0350 | 1.4245 | 0.3026 | 3.2081 |

Between those rows, the 1.0×10¹⁷ holes per cm³ of a net doping of 10¹⁷ have this σ/τ, in the same unit:

```
    0.008439     0.000683     0.001685
    0.000683     0.002304     0.000494
    0.001685     0.000494     0.005218
```

Dividing by ne²/mₑ = 0.2818, also in that unit, gives 1/m in 1/mₑ:

```
    0.02995     0.00243     0.00598
    0.00243     0.00817     0.00175
    0.00598     0.00175     0.01852
```

Its principal masses are over 30 along [2 0 1], over 30 along [−1 0 1] and over 30 along [−1 2 0]. The conductivity mass of grains side by side is their harmonic mean, 53.0 mₑ, which says only that the band is flat and its carriers are localised. The Fermi level lies 0.247 eV from the edge, inside the gap, where one parabolic band of free electrons would hold 1.78×10¹⁵ per cm³. The density-of-states mass is therefore (1.00×10¹⁷/1.78×10¹⁵)^(2/3) = 14.7 mₑ.

With four different tenths of the k-points left out of the fit, though never the two at the edges, the conductivity mass is 52.98, 52.99, 52.97 and 53.00. Its largest change, 0.031 mₑ, is taken as the error from the sampling.

For electrons at 300 K, BoltzTraP2 returned these densities and conductivities, with σ/τ in 10¹⁶ S/(m s):

| Fermi level into the band (eV) | Electrons per cm³ | xx | xy | xz | yy | yz | zz |
| --- | --- | --- | --- | --- | --- | --- | --- |
| −0.310 | 1.17×10¹⁶ | 0.0003 | 0.0000 | −0.0002 | 0.0000 | 0.0000 | 0.0005 |
| −0.290 | 2.54×10¹⁶ | 0.0006 | 0.0000 | −0.0004 | 0.0001 | 0.0001 | 0.0011 |
| −0.270 | 5.51×10¹⁶ | 0.0013 | −0.0001 | −0.0010 | 0.0002 | 0.0002 | 0.0024 |
| −0.250 | 1.19×10¹⁷ | 0.0029 | −0.0001 | −0.0021 | 0.0005 | 0.0004 | 0.0051 |
| −0.230 | 2.59×10¹⁷ | 0.0062 | −0.0002 | −0.0046 | 0.0010 | 0.0008 | 0.0111 |
| −0.210 | 5.61×10¹⁷ | 0.0134 | −0.0005 | −0.0099 | 0.0022 | 0.0018 | 0.0240 |
| −0.190 | 1.21×10¹⁸ | 0.0290 | −0.0011 | −0.0215 | 0.0047 | 0.0039 | 0.0521 |
| −0.170 | 2.63×10¹⁸ | 0.0629 | −0.0024 | −0.0466 | 0.0102 | 0.0084 | 0.1128 |
| −0.150 | 5.70×10¹⁸ | 0.1361 | −0.0053 | −0.1008 | 0.0220 | 0.0183 | 0.2441 |
| −0.130 | 1.23×10¹⁹ | 0.2937 | −0.0114 | −0.2177 | 0.0475 | 0.0394 | 0.5270 |
| −0.110 | 2.66×10¹⁹ | 0.6311 | −0.0245 | −0.4680 | 0.1021 | 0.0847 | 1.1324 |
| −0.090 | 5.72×10¹⁹ | 1.3423 | −0.0523 | −0.9963 | 0.2177 | 0.1803 | 2.4088 |

Between those rows, the 1.0×10¹⁷ electrons per cm³ of a net doping of 10¹⁷ have this σ/τ, in the same unit:

```
    0.002391    -0.000093    -0.001771
   -0.000093     0.000386     0.000321
   -0.001771     0.000321     0.004290
```

Dividing by ne²/mₑ = 0.2818, also in that unit, gives 1/m in 1/mₑ:

```
    0.00848    -0.00033    -0.00629
   -0.00033     0.00137     0.00114
   -0.00629     0.00114     0.01522
```

Its principal masses are over 30 along [−1 0 1], over 30 along [2 0 1] and over 30 along [−1 2 0]. The conductivity mass of grains side by side is their harmonic mean, 120 mₑ, which says only that the band is flat and its carriers are localised. The Fermi level lies 0.255 eV from the edge, inside the gap, where one parabolic band of free electrons would hold 1.33×10¹⁵ per cm³. The density-of-states mass is therefore (1.00×10¹⁷/1.33×10¹⁵)^(2/3) = 17.8 mₑ.

With four different tenths of the k-points left out of the fit, though never the two at the edges, the conductivity mass is 119.7, 119.7, 119.7 and 119.7. Its largest change, 0.11 mₑ, is taken as the error from the sampling. BoltzTraP2's four fits and sums, for both carriers, took 18 s on 4 CPUs (AMD EPYC).

Hotter carriers reach further from the edge, where a band is no longer a parabola and other valleys begin:

| Carriers | T (K) | Lightest | Middle | Heaviest | Conductivity mass | Density-of-states mass |
| --- | --- | --- | --- | --- | --- | --- |
| holes | 300 | over 30 | over 30 | over 30 | over 30 | 14.7 |
| holes | 600 | over 30 | over 30 | over 30 | over 30 | 9.84 |
| holes | 900 | over 30 | over 30 | over 30 | over 30 | 7.30 |
| electrons | 300 | over 30 | over 30 | over 30 | over 30 | 17.8 |
| electrons | 600 | over 30 | over 30 | over 30 | over 30 | 11.0 |
| electrons | 900 | over 30 | over 30 | over 30 | over 30 | 7.96 |

### Polarons

A carrier in a polar crystal polarises the ions round it, and drags that cloud along. The coupling comes from the gap between the electronic permittivity ε∞ and the static one ε₀, which were calculated with the infrared response:

```
    2.484     0.015     0.015
    0.015     2.492    -0.034
    0.015    -0.034     2.456
```

```
    4.755     0.149     0.056
    0.149     5.659    -0.173
    0.056    -0.173     4.720
```

For long waves along x, y and z the longitudinal modes are the zeros of ε(ω), and each contributes a part of 1/ε∞ − 1/ε₀, here divided by three for the mean over the directions. The strongest are:

| Wave along | Energy (meV) | Frequency (THz) | Part of 1/ε∞ − 1/ε₀ |
| --- | --- | --- | --- |
| x | 150.4 | 36.37 | 0.0153 |
| z | 148.6 | 35.92 | 0.0082 |
| y | 97.0 | 23.46 | 0.0080 |
| y | 148.7 | 35.96 | 0.0063 |
| y | 109.1 | 26.37 | 0.0060 |
| x | 87.1 | 21.06 | 0.0042 |
| z | 121.0 | 29.26 | 0.0042 |
| z | 143.6 | 34.73 | 0.0040 |
| y | 115.3 | 27.88 | 0.0039 |
| z | 91.1 | 22.02 | 0.0038 |
| y | 143.2 | 34.63 | 0.0034 |
| x | 88.2 | 21.32 | 0.0033 |
| x | 109.8 | 26.55 | 0.0029 |
| y | 48.3 | 11.68 | 0.0028 |
| x | 77.1 | 18.65 | 0.0028 |
| x | 120.7 | 29.19 | 0.0027 |
| x | 145.1 | 35.08 | 0.0026 |
| y | 77.0 | 18.62 | 0.0025 |
| y | 142.4 | 34.43 | 0.0024 |
| z | 115.0 | 27.80 | 0.0024 |
| y | 69.4 | 16.78 | 0.0023 |
| z | 112.6 | 27.23 | 0.0022 |
| x | 78.9 | 19.09 | 0.0022 |
| x | 96.2 | 23.26 | 0.0022 |
| z | 107.3 | 25.95 | 0.0020 |
| z | 137.0 | 33.12 | 0.0020 |
| x | 58.8 | 14.21 | 0.0018 |
| y | 67.3 | 16.28 | 0.0018 |
| y | 59.3 | 14.34 | 0.0017 |
| z | 92.2 | 22.28 | 0.0015 |

All of them add up to 0.2041. They are replaced by the one phonon that a slow carrier would absorb as often, which is 63.7 meV at 300 K.

The holes and the electrons have a mass over 30, so they are localised already, and the models of a polaron and a hydrogen-like dopant don't apply to them.

### The undoped crystal

A band holds carriers as N = 2(m kT/2πħ²)^(3/2) levels at its edge would, with m the density-of-states mass above. Heat then excites nᵢ = √(N_c N_v) exp(−E_g/2kT) of each kind. The gap is 3.553 + 3.723 = 7.276 eV, with the correction from the dielectric-dependent hybrid of r²SCAN, and is kept at its value for atoms at rest. Hybrids differ in how much exact exchange they mix in, and so in the gap. In the calculation of this polymorph's optics, HSE06 widens it by 4.854 − 3.563 = 1.291 eV. That would multiply nᵢ at 300 K by exp((3.723 − 1.291) eV/2kT), which is about 2.7×10²⁰, and shows how uncertain nᵢ is.

| T (K) | N_c (per cm³) | N_v (per cm³) | E_g/2kT | nᵢ (per cm³) | Fermi level above the valence top (eV) |
| --- | --- | --- | --- | --- | --- |
| 300 | 1.89×10²¹ | 1.41×10²¹ | 140.72 | 1.26×10⁻⁴⁰ | 3.634 |
| 600 | 2.59×10²¹ | 2.19×10²¹ | 70.36 | 6.61×10⁻¹⁰ | 3.634 |
| 900 | 2.93×10²¹ | 2.57×10²¹ | 46.91 | 11.7 | 3.633 |

### Limits

A mass's error bar is its largest change when a tenth of the k-points is left out of the fit. That covers the sampling alone, and not the functional or the model. No Boltzmann mobility is given for holes. The holes' conductivity mass is over 3 electron masses, so they would go only about an atomic spacing between collisions, and band transport doesn't describe them. No Boltzmann mobility is given for electrons. The electrons' conductivity mass is over 3 electron masses, so they would go only about an atomic spacing between collisions, and band transport doesn't describe them. Whether the crystal can be doped is a question for its defects.
